# Phonon polaritons: Si4SnPbO12, polymorph F1

The nominal charges in Si4SnPbO12 are Si +4, Sn +4, Pb +4 and O -2.

The state of this polymorph that was run is F1-1.

The modes are from r²SCAN+rVV10, and the response to a field from r²SCAN, in our DFT code.

Light and a polar vibration of the same frequency mix into a phonon polariton. Its wave vector is k = 2πν√ε(ν), where ε(ν) is ε∞ plus each mode's S/(ν₀² − ν²). The strengths S follow from the Born charges and the modes, and are printed in the log of the infrared spectrum.

With ε∞ of 3.983, 3.983 and 4.203 along x, y and z, and without damping, these give the following. A dash marks a negative permittivity, at which no wave travels.

| cm⁻¹ | ε xx | ε yy | ε zz | k/2π along x, y, z's fields (cm⁻¹) |
| --- | --- | --- | --- | --- |
| 15.4 | 11.30 | 11.30 | 12.85 | 52 52 55 |
| 30.4 | 11.36 | 11.36 | 12.95 | 102 102 109 |
| 45.4 | 11.45 | 11.45 | 13.14 | 154 154 165 |
| 60.4 | 11.60 | 11.60 | 13.42 | 206 206 221 |
| 75.4 | 11.80 | 11.80 | 13.82 | 259 259 280 |
| 90.4 | 12.11 | 12.11 | 14.38 | 315 315 343 |
| 105.4 | 12.59 | 12.59 | 15.17 | 374 374 411 |
| 120.4 | 13.54 | 13.54 | 16.34 | 443 443 487 |
| 135.4 | 17.84 | 17.84 | 18.18 | 572 572 577 |
| 150.4 | 8.20 | 8.20 | 21.48 | 431 431 697 |
| 165.4 | 11.58 | 11.58 | 29.12 | 563 563 893 |
| 180.4 | 13.06 | 13.06 | 69.72 | 652 652 1506 |
| 195.4 | 14.69 | 14.69 | -33.35 | 749 749 – |
| 210.4 | 17.37 | 17.37 | -1.94 | 877 877 – |
| 225.4 | 23.83 | 23.83 | 8.88 | 1100 1100 672 |
| 240.4 | 76.15 | 76.15 | 42.09 | 2098 2098 1560 |
| 255.4 | -15.01 | -15.01 | -17.25 | – – – |
| 270.4 | -0.35 | -0.35 | -3.96 | – – – |
| 285.4 | 3.74 | 3.74 | -0.16 | 552 552 – |
| 300.4 | 5.86 | 5.86 | 1.80 | 727 727 403 |
| 315.4 | 5.69 | 5.69 | 3.05 | 752 752 551 |
| 330.4 | 7.80 | 7.80 | 3.96 | 923 923 658 |
| 345.4 | 8.70 | 8.70 | 4.67 | 1019 1019 747 |
| 360.4 | 9.52 | 9.52 | 5.27 | 1112 1112 827 |
| 375.4 | 10.35 | 10.35 | 5.79 | 1208 1208 904 |
| 390.4 | 11.31 | 11.31 | 6.29 | 1313 1313 979 |
| 405.4 | 12.55 | 12.55 | 6.80 | 1436 1436 1057 |
| 420.4 | 14.54 | 14.54 | 7.38 | 1603 1603 1142 |
| 435.4 | 19.38 | 19.38 | 8.19 | 1917 1917 1246 |
| 450.4 | 522.07 | 522.07 | 9.94 | 10291 10291 1420 |
| 465.4 | 3.46 | 3.46 | -34.39 | 865 865 – |
| 480.4 | 8.86 | 8.86 | 6.46 | 1430 1430 1221 |
| 495.4 | 11.52 | 11.52 | 5.70 | 1681 1681 1182 |
| 510.4 | 13.87 | 13.87 | 7.30 | 1901 1901 1379 |
| 525.4 | 17.22 | 17.22 | 8.09 | 2180 2180 1494 |
| 540.4 | 12.83 | 12.83 | 8.77 | 1936 1936 1600 |
| 555.4 | 20.12 | 20.12 | 9.45 | 2491 2491 1707 |
| 570.4 | 26.01 | 26.01 | 10.19 | 2909 2909 1821 |
| 585.4 | 35.98 | 35.98 | 11.06 | 3512 3512 1947 |
| 600.4 | 60.27 | 60.27 | 12.10 | 4661 4661 2089 |
| 615.4 | 218.97 | 218.97 | 13.43 | 9106 9106 2255 |
| 630.4 | -105.87 | -105.87 | 15.19 | – – 2457 |
| 645.4 | -36.19 | -36.19 | 17.69 | – – 2715 |
| 660.4 | -10.77 | -10.77 | 21.55 | – – 3066 |
| 675.4 | -30.55 | -30.55 | 28.35 | – – 3596 |
| 690.4 | -16.45 | -16.45 | 43.66 | – – 4562 |
| 705.4 | -11.72 | -11.72 | 111.05 | – – 7434 |
| 720.4 | -8.93 | -8.93 | -147.54 | – – – |
| 735.4 | -7.00 | -7.00 | -40.14 | – – – |
| 750.4 | -5.57 | -5.57 | -21.73 | – – – |
| 765.4 | -4.46 | -4.46 | -14.10 | – – – |
| 780.4 | -3.56 | -3.56 | -9.91 | – – – |
| 795.4 | -2.81 | -2.81 | -7.26 | – – – |
| 810.4 | -2.10 | -2.10 | -5.39 | – – – |
| 825.4 | -3.04 | -3.04 | -4.15 | – – – |
| 840.4 | -1.47 | -1.47 | -3.11 | – – – |
| 855.4 | -1.02 | -1.02 | -2.31 | – – – |
| 870.4 | -0.66 | -0.66 | -1.65 | – – – |
| 885.4 | -0.35 | -0.35 | -1.11 | – – – |
| 900.4 | -0.08 | -0.08 | -0.66 | – – – |
| 915.4 | 0.16 | 0.16 | -0.27 | 369 369 – |
| 930.4 | 0.38 | 0.38 | 0.06 | 574 574 224 |
| 945.4 | 0.58 | 0.58 | 0.35 | 718 718 558 |
| 960.4 | 0.76 | 0.76 | 0.60 | 835 835 746 |
| 975.4 | 0.92 | 0.92 | 0.83 | 934 934 888 |
| 990.4 | 1.07 | 1.07 | 1.03 | 1023 1023 1006 |
| 1005.4 | 1.20 | 1.20 | 1.21 | 1103 1103 1107 |
| 1020.4 | 1.33 | 1.33 | 1.38 | 1177 1177 1197 |
| 1035.4 | 1.45 | 1.45 | 1.52 | 1245 1245 1278 |
| 1050.4 | 1.56 | 1.56 | 1.66 | 1310 1310 1353 |
| 1065.4 | 1.66 | 1.66 | 1.78 | 1371 1371 1422 |
| 1080.4 | 1.75 | 1.75 | 1.90 | 1429 1429 1487 |
| 1095.4 | 1.84 | 1.84 | 2.00 | 1485 1485 1549 |
| 1110.4 | 1.92 | 1.92 | 2.10 | 1539 1539 1608 |
| 1125.4 | 2.00 | 2.00 | 2.19 | 1590 1590 1664 |
| 1140.4 | 2.07 | 2.07 | 2.27 | 1640 1640 1718 |
| 1155.4 | 2.14 | 2.14 | 2.35 | 1689 1689 1770 |

Where some of the whole tensor's principal values are negative and others positive the crystal is hyperbolic, and guides light on cones. These are the ranges over which the number of negative values stays the same, leaving out those narrower than 3 cm⁻¹:

| From (cm⁻¹) | To (cm⁻¹) | Signs |
| --- | --- | --- |
| 187 | 213 | one principal value negative |
| 245 | 271 | all three negative |
| 271 | 286 | one principal value negative |
| 451 | 461 | two negative |
| 465 | 469 | one principal value negative |
| 621 | 663 | two negative |
| 668 | 714 | two negative |
| 714 | 814 | all three negative |
| 815 | 822 | all three negative |
| 824 | 905 | all three negative |
| 905 | 928 | one principal value negative |

A flat face binds a surface polariton near where ε rises through −1, and a small sphere resonates where it rises through −2. Taking each axis as if it were isotropic, and leaving out crossings that lie within 1 cm⁻¹ of a mode with strength along that axis:

| Axis | ε = −1 (cm⁻¹) | ε = −2 (cm⁻¹) |
| --- | --- | --- |
| x | 145, 269, 461, 537, 663, 821, 856 | 144, 267, 460, 537, 663, 812, 830 |
| y | 145, 269, 461, 537, 663, 821, 856 | 144, 267, 460, 537, 663, 812, 830 |
| z | 212, 281, 469, 489, 889 | 210, 277, 468, 489, 862 |

With a break of under 0.5 cm⁻¹ taken as none, the widest band in which ε is under −1 is 668.3–820.9 cm⁻¹ along x, 668.3–820.9 cm⁻¹ along y and 714.2–888.9 cm⁻¹ along z. Such a band can end within 1 cm⁻¹ of a mode, and so at a crossing that the table leaves out.

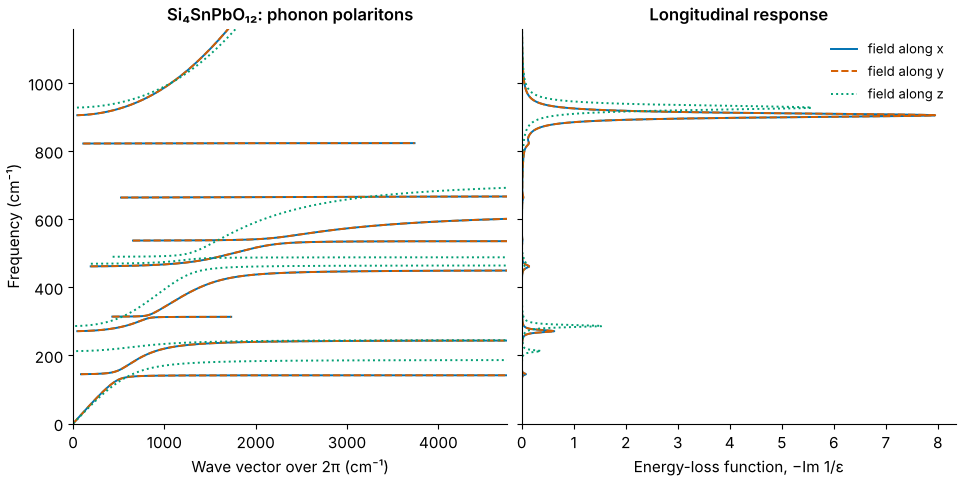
Left: the dispersion of light in polymorph F1 of Si4SnPbO12, without damping, for a field along each Cartesian axis. No wave travels where a curve is missing. Right: the energy-loss function with the assumed widths, which peaks at the longitudinal frequencies.

The widest ranges over which it is hyperbolic without a break, on a grid with steps of 0.19 cm⁻¹, are 668–714, 621–663 and 187–213 cm⁻¹.
